# The search for the structures of TiRe6Si2O18

The nominal charges in TiRe6Si2O18 are Ti +4, Re +4, Si +4 and O -2. A search relaxed 27439 starts, in cells of up to 54 atoms, and found 2609 distinct states, numbered from the lowest. These energies come from a learned interatomic potential, not from DFT, and are for static structures at zero pressure. They are in meV per atom above the lowest state. A structure is given by its space group, its conventional cell in Å and degrees, and one atom of each site, with its Wyckoff position and fractional coordinates. Wave vectors and meshes refer to the primitive cell that was calculated, which isn't always the one printed. An atom's neighbours are those within 1.2 times the distance of its nearest, with each distance scaled by the two atoms' covalent radii, and any within the sum of those radii.

## The course of the search

Of the states, 3 lie within 5 meV/atom of the lowest, 3 within 10, 28 within 25, 139 within 50 and 1135 within 100. After the first search, 3 more lineages each began from starts of their own, and then all were merged. Before the merger the first search ended at 0.0 meV/atom, and the others at +11.8, +11.8 and 0.0. Of the single starts from known types or random cells, 4 relaxed straight to the lowest state, or were merged with one that did; a search can also get there by changing other states. Within 50 meV/atom of it, starts reached 137 states, 45 of them only once and 14 twice. By the Chao1 estimate about 66 more in that range were missed.

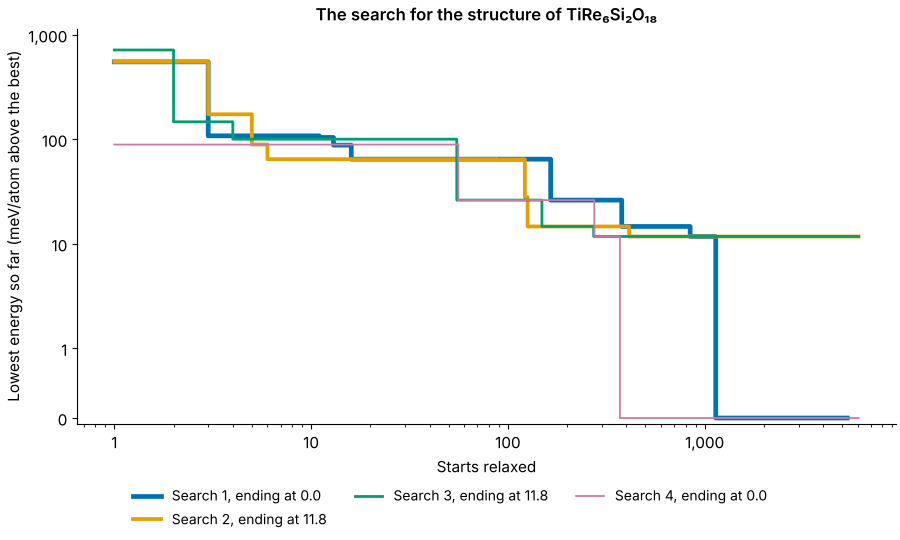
The lowest energy against the number of starts in 4 independent searches, which ended at 0.0, 11.8, 11.8 and 0.0 meV/atom above the lowest state. They were then merged, and 3,960 more starts, not shown, found nothing lower. The energy axis is linear up to 1 meV/atom and logarithmic above.

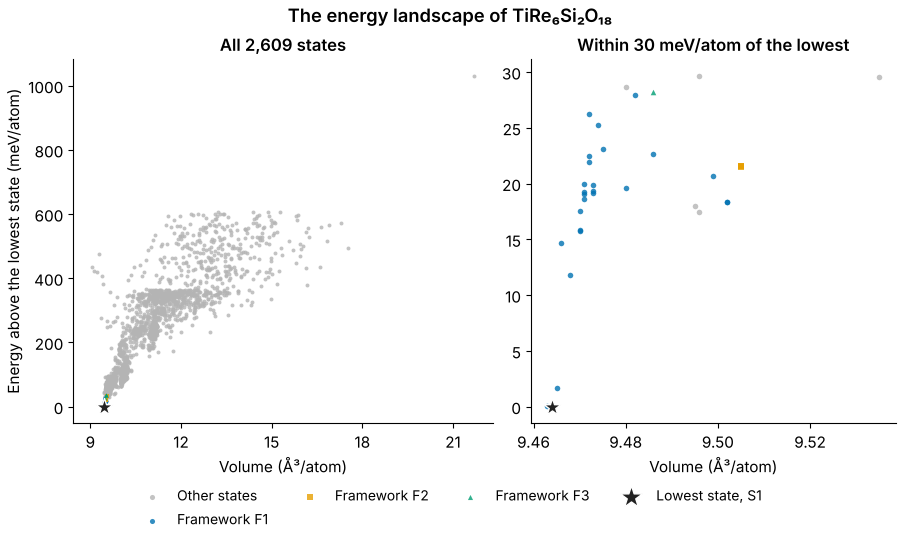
The energy and volume of the 2,609 states that the search relaxed fully, of which 35 lie within 30 meV/atom of the lowest. The lowest, S1, has space group P-31m and 9.46 Å³/atom. Only the lower starts were followed to the end, so high states are under-counted. A framework's colour marks any state that loosely matches its geometry, in a cell of any size.

## The low-lying structures

S1, with 27 atoms in the cell that was calculated:
P-31m; a 4.622, b 4.622, c 13.809, α 90.0, β 90.0, γ 120.0
Ti 1a 0.000 0.000 0.000
Si 2e 0.000 0.000 0.338
Re 2d 0.667 0.333 0.500
Re 4h 0.667 0.333 0.823
O 6k 0.327 0.327 0.087
O 6k 0.000 0.692 0.736
O 6k 0.690 0.000 0.412
Ti has 6 O at 1.93 Å; Re has 6 O at 1.99–2.01 Å; Si has 6 O at 1.75–1.76 Å; Re–Re contacts of 2.67 Å.
Volume 9.46 Å³/atom. Energy 0.0 meV/atom.
By those neighbours, no two Ti share an anion; the Re polyhedra share edges with one another and form sheets; no two Si share an anion. All the bonds between cations and anions together form a three-dimensional network.

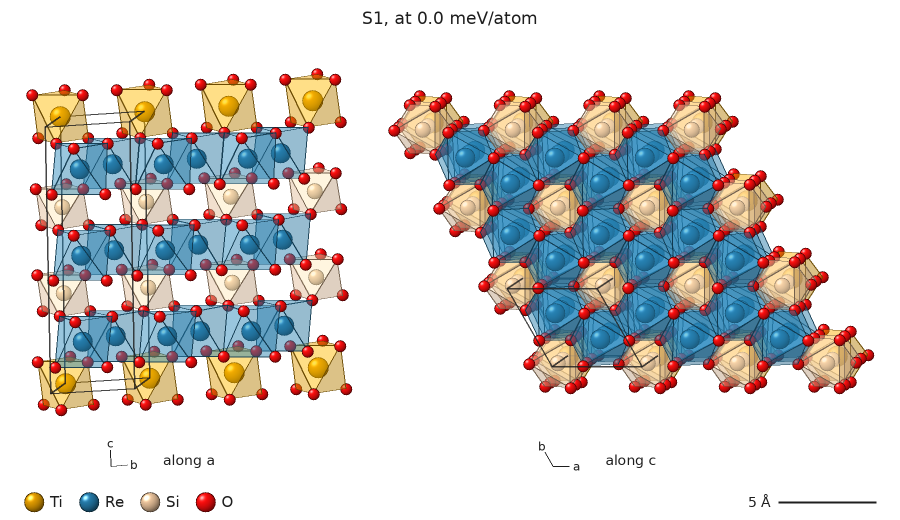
S1, at 0.0 meV/atom, seen along a (left) and along c (right), with its conventional cell outlined. Polyhedra are drawn round Ti, Re and Si.

S2, with 54 atoms in the cell that was calculated:
P-31m; a 4.622, b 4.622, c 27.619, α 90.0, β 90.0, γ 120.0
Ti 2e 0.000 0.000 0.169
Si 1a 0.000 0.000 0.000
Si 2e 0.000 0.000 0.338
Si 1b 0.000 0.000 0.500
Re 4h 0.333 0.667 0.081
Re 4h 0.333 0.667 0.258
Re 4h 0.333 0.667 0.581
O 6k 0.000 0.692 0.301
O 6k 0.308 0.308 0.963
O 6k 0.673 0.000 0.126
O 6k 0.000 0.327 0.213
O 6k 0.310 0.310 0.463
O 6k 0.689 0.000 0.624
Ti has 6 O at 1.93 Å; Re has 6 O at 1.99–2.01 Å; Si has 6 O at 1.75–1.76 Å; Re–Re contacts of 2.67 Å.
Volume 9.46 Å³/atom. Energy 0.0 meV/atom.
By those neighbours, no two Ti share an anion; the Re polyhedra share edges with one another and form sheets; no two Si share an anion. All the bonds between cations and anions together form a three-dimensional network.

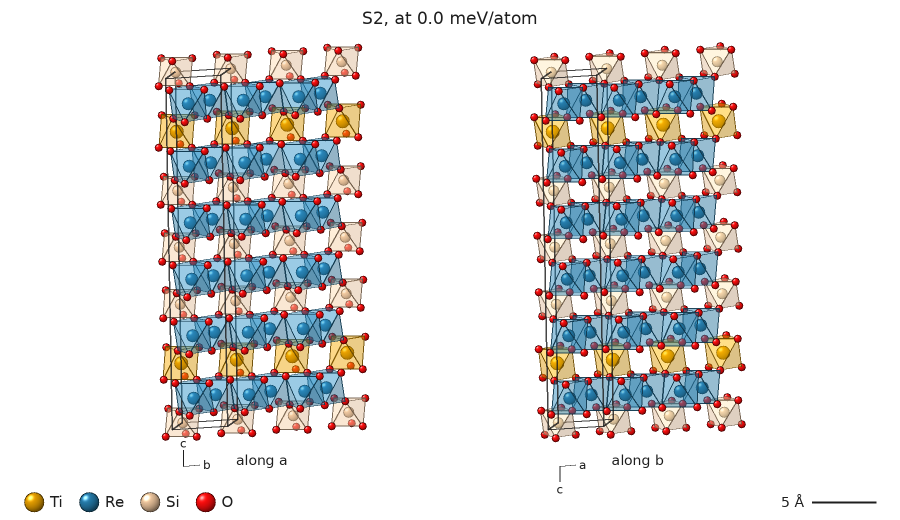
S2, at 0.0 meV/atom, seen along a (left) and along b (right), with its conventional cell outlined. Polyhedra are drawn round Ti, Re and Si.

S3, with 54 atoms in the cell that was calculated:
P-31m; a 4.621, b 4.621, c 27.639, α 90.0, β 90.0, γ 120.0
Ti 2e 0.000 0.000 0.411
Si 2e 0.000 0.000 0.242
Si 2e 0.000 0.000 0.919
Re 4h 0.667 0.333 0.323
Re 4h 0.667 0.333 0.161
Re 2d 0.667 0.333 0.500
Re 2c 0.667 0.333 0.000
O 6k 0.677 0.677 0.545
O 6k 0.311 0.000 0.205
O 6k 0.000 0.327 0.368
O 6k 0.308 0.308 0.279
O 6k 0.310 0.310 0.118
O 6k 0.690 0.690 0.044
Ti has 6 O at 1.92–1.93 Å; Re has 6 O at 1.99–2.01 Å; Si has 6 O at 1.75–1.76 Å; Re–Re contacts of 2.67 Å.
Volume 9.46 Å³/atom. Energy +1.7 meV/atom.
By those neighbours, no two Ti share an anion; the Re polyhedra share edges with one another and form sheets; no two Si share an anion. All the bonds between cations and anions together form a three-dimensional network.

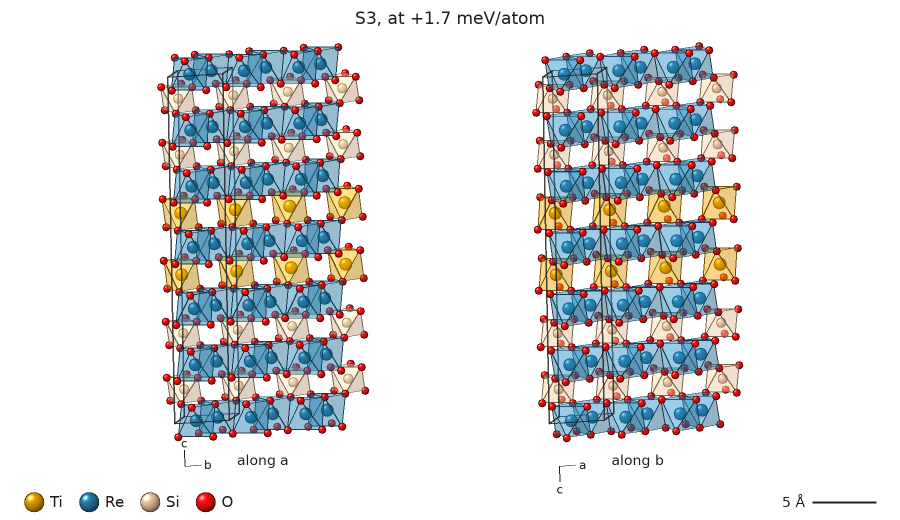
S3, at +1.7 meV/atom, seen along a (left) and along b (right), with its conventional cell outlined. Polyhedra are drawn round Ti, Re and Si.

S4, with 54 atoms in the cell that was calculated:
R-3m; a 8.020, b 8.020, c 27.539, α 90.0, β 90.0, γ 120.0
Ti 6c 0.000 0.000 0.834
Si 3a 0.000 0.000 0.000
Si 3b 0.667 0.333 0.833
Si 6c 0.000 0.000 0.667
Re 36i 0.336 0.003 0.748
O 18h 0.553 0.777 0.792
O 18h 0.563 0.126 0.794
O 18h 0.891 0.109 0.792
O 18h 0.897 0.103 0.963
O 18h 0.871 0.435 0.963
O 18h 0.230 0.460 0.963
Ti has 6 O at 1.90–1.91 Å; Re has 6 O at 1.97–2.03 Å; Si has 6 O at 1.75–1.80 Å; Re–Re contacts of 2.65–2.72 Å.
Volume 9.47 Å³/atom. Energy +11.8 meV/atom.
By those neighbours, no two Ti share an anion; the Re polyhedra share edges with one another and form sheets; no two Si share an anion. All the bonds between cations and anions together form a three-dimensional network.

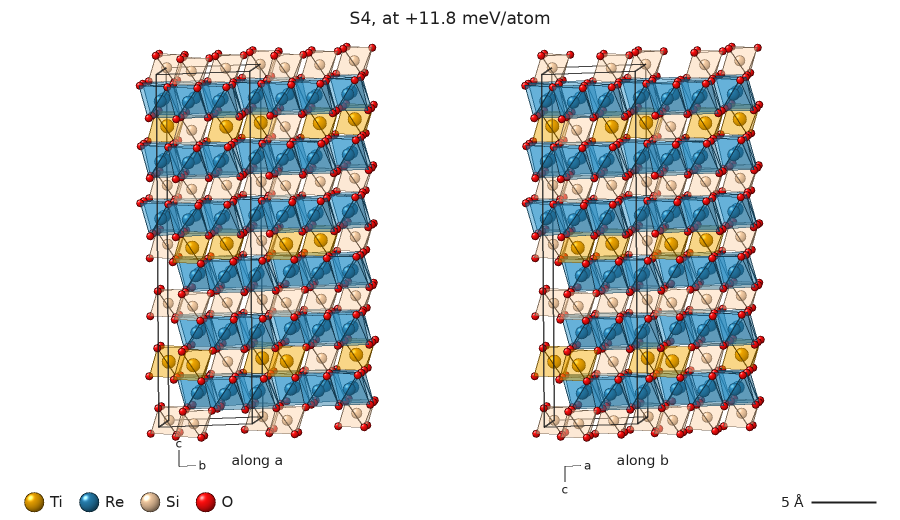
S4, at +11.8 meV/atom, seen along a (left) and along b (right), with its conventional cell outlined. Polyhedra are drawn round Ti, Re and Si.

S5, with 54 atoms in the cell that was calculated:
C2/m; a 16.635, b 8.020, c 9.177, α 90.0, β 123.4, γ 90.0
Ti 4i 0.330 0.500 0.581
Si 4i 0.164 0.000 0.914
Si 4i 0.495 0.000 0.745
Re 4g 0.000 0.168 0.000
Re 8j 0.165 0.665 0.156
Re 8j 0.335 0.834 0.326
Re 4h 0.000 0.170 0.500
O 4i 0.224 0.500 0.346
O 4i 0.441 0.500 0.811
O 4i 0.393 0.000 0.525
O 8j 0.055 0.345 0.187
O 8j 0.113 0.846 0.975
O 8j 0.283 0.655 0.143
O 8j 0.278 0.666 0.655
O 8j 0.385 0.664 0.512
O 4i 0.061 0.000 0.696
O 4i 0.269 0.000 0.130
O 4i 0.100 0.500 0.959
O 8j 0.452 0.846 0.315
Ti has 6 O at 1.89–1.90 Å; Re has 6 O at 1.97–2.03 Å; Si has 6 O at 1.76–1.78 Å; Re–Re contacts of 2.65–2.72 Å.
Volume 9.47 Å³/atom. Energy +14.7 meV/atom.
By those neighbours, no two Ti share an anion; the Re polyhedra share edges with one another and form sheets; no two Si share an anion. All the bonds between cations and anions together form a three-dimensional network.

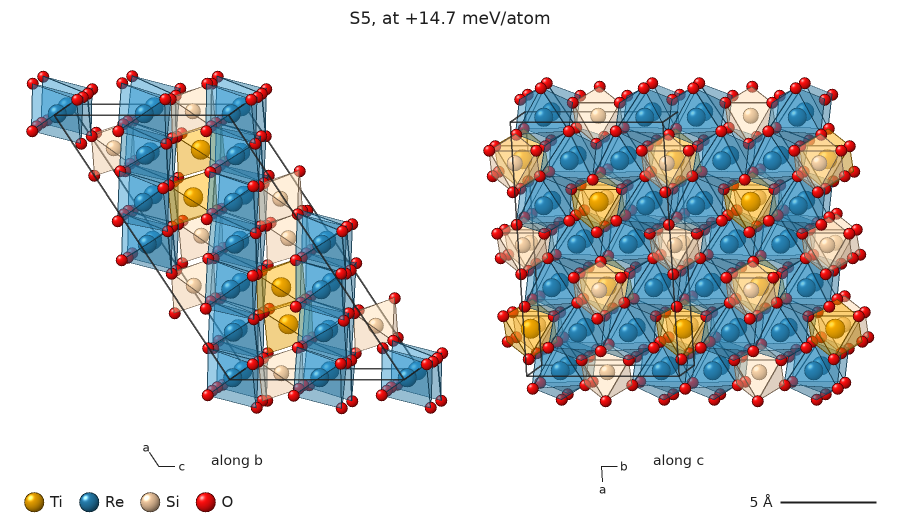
S5, at +14.7 meV/atom, seen along b (left) and along c (right), with its conventional cell outlined. Polyhedra are drawn round Ti, Re and Si.

S6, with 54 atoms in the cell that was calculated:
C2/m; a 27.879, b 8.043, c 4.625, α 90.0, β 99.5, γ 90.0
Ti 4i 0.916 0.000 0.916
Si 4i 0.585 0.000 0.584
Si 4i 0.751 0.000 0.749
Re 4h 0.000 0.825 0.500
Re 8j 0.669 0.836 0.169
Re 8j 0.831 0.830 0.331
Re 4g 0.000 0.340 0.000
O 8j 0.787 0.653 0.443
O 4i 0.624 0.000 0.313
O 8j 0.957 0.834 0.117
O 8j 0.875 0.835 0.712
O 8j 0.954 0.653 0.611
O 8j 0.712 0.655 0.060
O 8j 0.877 0.655 0.220
O 4i 0.957 0.000 0.626
O 4i 0.787 0.000 0.476
O 4i 0.713 0.000 0.020
O 4i 0.875 0.000 0.204
O 4i 0.954 0.500 0.148
Ti has 6 O at 1.89–1.90 Å; Re has 6 O at 1.97–2.03 Å; Si has 6 O at 1.76–1.79 Å; Re–Re contacts of 2.58–2.81 Å.
Volume 9.47 Å³/atom. Energy +15.7 meV/atom.
By those neighbours, no two Ti share an anion; the Re polyhedra share edges with one another and form sheets; no two Si share an anion. All the bonds between cations and anions together form a three-dimensional network.

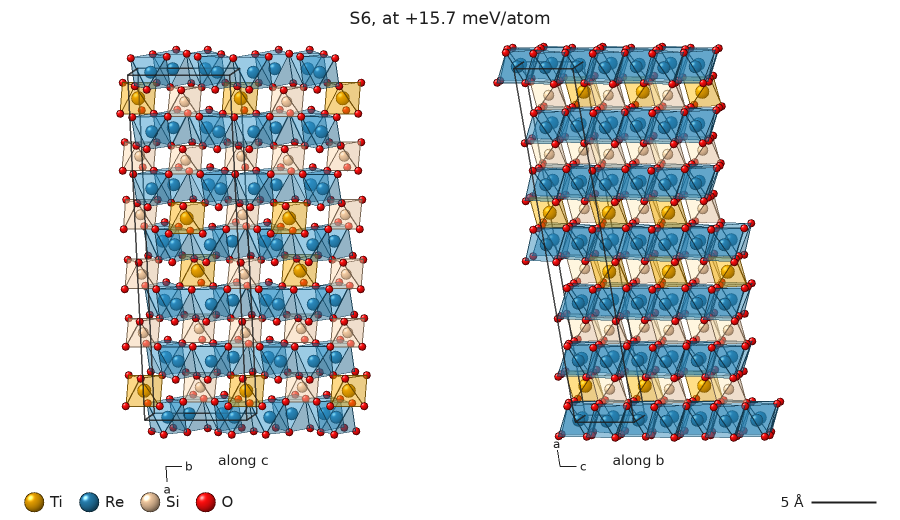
S6, at +15.7 meV/atom, seen along c (left) and along b (right), with its conventional cell outlined. Polyhedra are drawn round Ti, Re and Si.

S7, with 54 atoms in the cell that was calculated:
P2/m; a 4.625, b 8.042, c 13.749, α 90.0, β 90.1, γ 90.0
Ti 2m 0.000 0.000 0.332
Si 1a 0.000 0.000 0.000
Si 1e 0.500 0.500 0.000
Si 2n 0.500 0.500 0.330
Re 4o 0.001 0.336 0.163
Re 2k 0.000 0.340 0.500
Re 2l 0.500 0.175 0.500
Re 4o 0.499 0.170 0.161
O 4o 0.344 0.345 0.747
O 4o 0.840 0.166 0.414
O 2n 0.807 0.500 0.075
O 4o 0.164 0.164 0.249
O 4o 0.153 0.155 0.925
O 4o 0.343 0.347 0.408
O 4o 0.344 0.347 0.074
O 2n 0.193 0.500 0.591
O 2n 0.190 0.500 0.253
O 2m 0.311 0.000 0.074
O 2m 0.669 0.000 0.586
O 2m 0.670 0.000 0.249
Ti has 6 O at 1.89–1.90 Å; Re has 6 O at 1.97–2.03 Å; Si has 6 O at 1.75–1.79 Å; Re–Re contacts of 2.58–2.81 Å.
Volume 9.47 Å³/atom. Energy +15.8 meV/atom.
By those neighbours, no two Ti share an anion; the Re polyhedra share edges with one another and form sheets; no two Si share an anion. All the bonds between cations and anions together form a three-dimensional network.

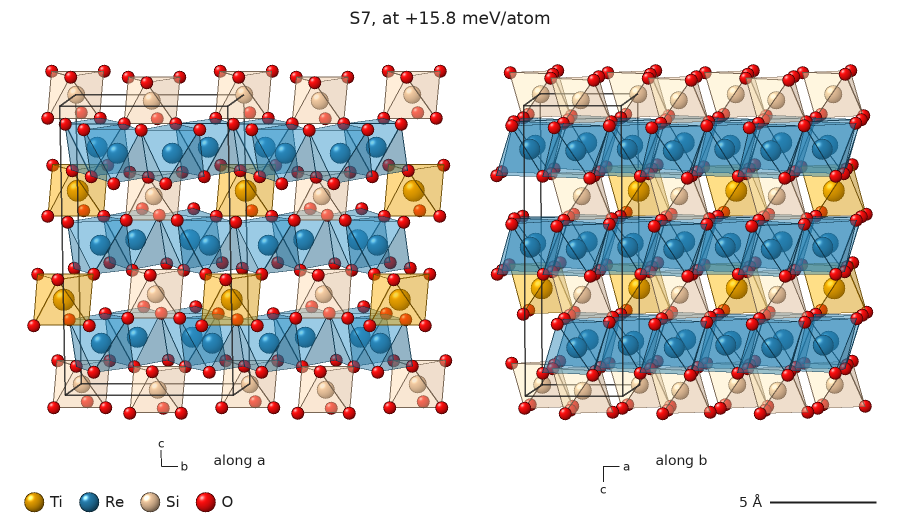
S7, at +15.8 meV/atom, seen along a (left) and along b (right), with its conventional cell outlined. Polyhedra are drawn round Ti, Re and Si.

S8, with 54 atoms in the cell that was calculated:
P63/mcm; a 4.605, b 4.605, c 27.923, α 90.0, β 90.0, γ 120.0
Ti 2a 0.000 0.000 0.750
Si 4e 0.000 0.000 0.580
Re 4d 0.333 0.667 0.500
Re 8h 0.333 0.667 0.340
O 12k 0.679 0.679 0.705
O 12k 0.309 0.000 0.383
O 12k 0.311 0.000 0.543
Ti has 6 O at 1.95 Å; Re has 6 O at 1.99–2.00 Å; Si has 6 O at 1.75–1.76 Å; Re–Re contacts of 2.66 Å.
Volume 9.50 Å³/atom. Energy +17.4 meV/atom.
By those neighbours, no two Ti share an anion; the Re polyhedra share edges with one another and form sheets; no two Si share an anion. All the bonds between cations and anions together form a three-dimensional network.

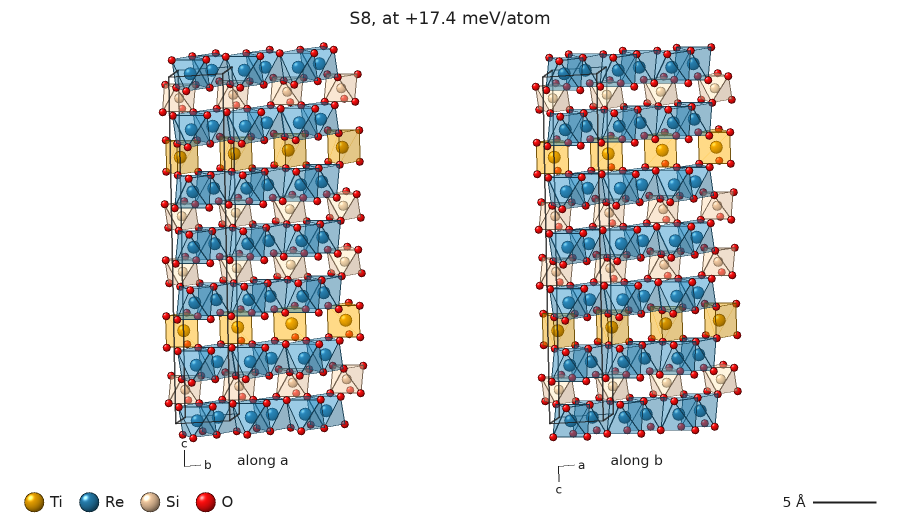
S8, at +17.4 meV/atom, seen along a (left) and along b (right), with its conventional cell outlined. Polyhedra are drawn round Ti, Re and Si.

S9, with 54 atoms in the cell that was calculated:
P21/m; a 4.569, b 8.019, c 13.956, α 90.0, β 90.0, γ 90.0
Ti 2e 0.505 0.750 0.084
Si 2e 0.498 0.750 0.745
Si 2e 0.499 0.250 0.582
Re 4f 0.001 0.084 0.419
Re 4f 0.002 0.581 0.256
Re 4f 0.999 0.586 0.911
O 4f 0.732 0.905 0.369
O 4f 0.272 0.096 0.306
O 2e 0.732 0.250 0.357
O 2e 0.276 0.750 0.316
O 2e 0.728 0.750 0.521
O 4f 0.730 0.095 0.531
O 4f 0.740 0.413 0.858
O 4f 0.269 0.595 0.797
O 2e 0.726 0.750 0.848
O 2e 0.254 0.250 0.805
O 2e 0.743 0.250 0.025
O 4f 0.744 0.585 0.028
Ti has 6 O at 1.89–1.90 Å; Re has 6 O at 1.97–2.02 Å; Si has 6 O at 1.76–1.78 Å; Re–Re contacts of 2.62–2.84 Å.
Volume 9.47 Å³/atom. Energy +17.5 meV/atom.
By those neighbours, no two Ti share an anion; the Re polyhedra share edges with one another and form sheets; no two Si share an anion. All the bonds between cations and anions together form a three-dimensional network.

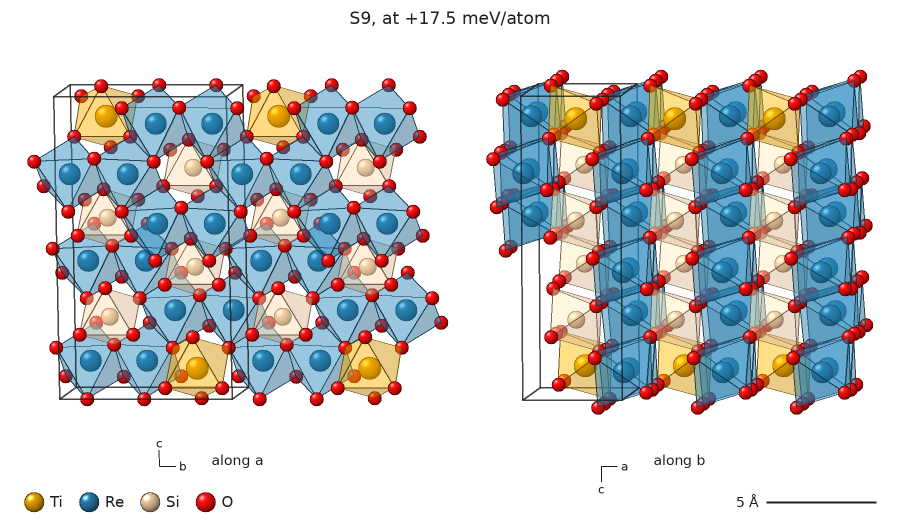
S9, at +17.5 meV/atom, seen along a (left) and along b (right), with its conventional cell outlined. Polyhedra are drawn round Ti, Re and Si.

S10, with 54 atoms in the cell that was calculated:
P-31m; a 4.605, b 4.605, c 27.923, α 90.0, β 90.0, γ 120.0
Ti 2e 0.000 0.000 0.910
Si 2e 0.000 0.000 0.741
Si 2e 0.000 0.000 0.420
Re 4h 0.667 0.333 0.821
Re 4h 0.667 0.333 0.660
Re 2c 0.667 0.333 0.000
Re 2d 0.667 0.333 0.500
O 6k 0.319 0.000 0.956
O 6k 0.000 0.311 0.704
O 6k 0.679 0.679 0.865
O 6k 0.691 0.000 0.777
O 6k 0.689 0.000 0.617
O 6k 0.311 0.000 0.543
Ti has 6 O at 1.94–1.95 Å; Re has 6 O at 1.99–2.00 Å; Si has 6 O at 1.75–1.76 Å; Re–Re contacts of 2.66 Å.
Volume 9.49 Å³/atom. Energy +18.0 meV/atom.
By those neighbours, no two Ti share an anion; the Re polyhedra share edges with one another and form sheets; no two Si share an anion. All the bonds between cations and anions together form a three-dimensional network.

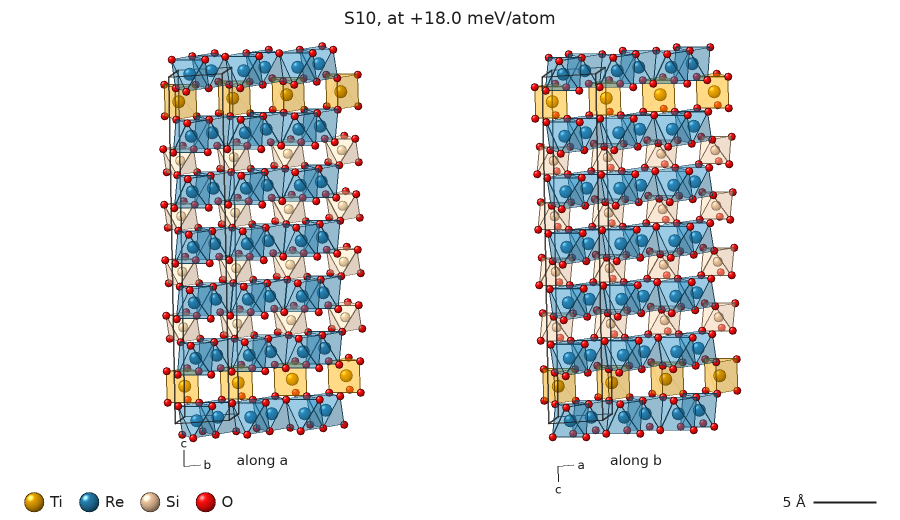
S10, at +18.0 meV/atom, seen along a (left) and along b (right), with its conventional cell outlined. Polyhedra are drawn round Ti, Re and Si.

S11, with 54 atoms in the cell that was calculated:
Cm; a 4.612, b 7.995, c 27.857, α 90.0, β 92.4, γ 90.0
Ti 2a 0.002 0.000 0.000
Ti 2a 0.865 0.000 0.502
Si 2a 0.959 0.000 0.832
Si 2a 0.918 0.000 0.672
Si 2a 0.087 0.000 0.329
Si 2a 0.046 0.000 0.169
Re 4b 0.439 0.167 0.752
Re 4b 0.397 0.167 0.591
Re 4b 0.480 0.167 0.912
Re 4b 0.566 0.167 0.249
Re 4b 0.525 0.167 0.088
Re 4b 0.609 0.167 0.410
O 4b 0.328 0.337 0.957
O 2a 0.217 0.000 0.635
O 4b 0.795 0.155 0.795
O 4b 0.083 0.155 0.708
O 4b 0.123 0.154 0.869
O 4b 0.050 0.161 0.546
O 4b 0.254 0.346 0.635
O 2a 0.260 0.000 0.795
O 2a 0.318 0.000 0.957
O 2a 0.617 0.000 0.708
O 2a 0.569 0.000 0.548
O 2a 0.661 0.000 0.869
O 4b 0.458 0.339 0.454
O 2a 0.344 0.000 0.132
O 4b 0.922 0.155 0.293
O 4b 0.210 0.155 0.205
O 4b 0.249 0.152 0.366
O 4b 0.177 0.163 0.044
O 4b 0.382 0.346 0.132
O 2a 0.388 0.000 0.292
O 2a 0.482 0.000 0.459
O 2a 0.744 0.000 0.205
O 2a 0.686 0.000 0.044
O 2a 0.787 0.000 0.366
Ti has 6 O at 1.92–2.09 Å; Re has 6 O at 1.98–2.02 Å; Si has 6 O at 1.74–1.76 Å; Re–Re contacts of 2.66–2.67 Å.
Volume 9.50 Å³/atom. Energy +18.3 meV/atom.
By those neighbours, no two Ti share an anion; the Re polyhedra share edges with one another and form sheets; no two Si share an anion. All the bonds between cations and anions together form a three-dimensional network.

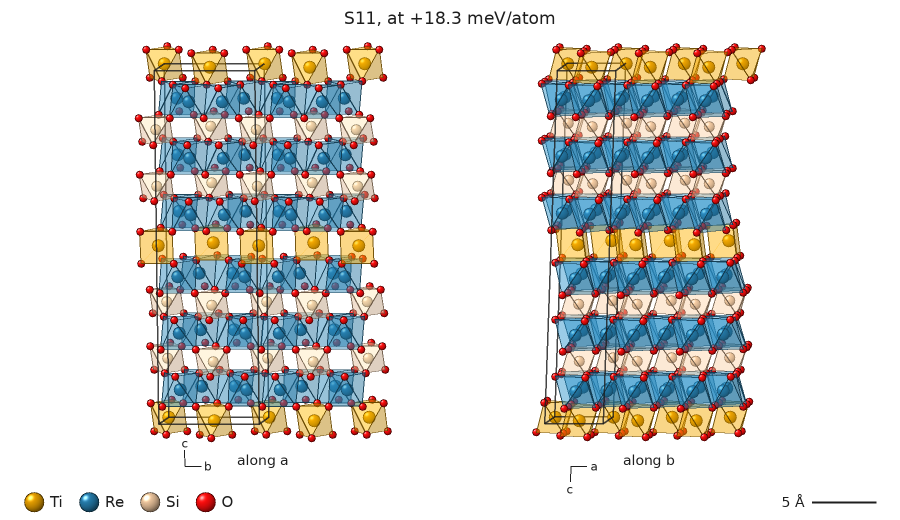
S11, at +18.3 meV/atom, seen along a (left) and along b (right), with its conventional cell outlined. Polyhedra are drawn round Ti, Re and Si.

S12, with 54 atoms in the cell that was calculated:
Cm; a 4.612, b 7.996, c 27.855, α 90.0, β 92.4, γ 90.0
Ti 2a 0.043 0.000 0.163
Ti 2a 0.139 0.000 0.501
Si 2a 0.086 0.000 0.331
Si 2a 0.000 0.000 0.995
Si 2a 0.918 0.000 0.673
Si 2a 0.959 0.000 0.834
Re 4b 0.565 0.167 0.251
Re 4b 0.606 0.167 0.411
Re 4b 0.521 0.167 0.075
Re 4b 0.439 0.167 0.754
Re 4b 0.480 0.167 0.914
Re 4b 0.396 0.167 0.593
O 4b 0.664 0.346 0.031
O 2a 0.786 0.000 0.368
O 4b 0.217 0.163 0.206
O 4b 0.923 0.154 0.294
O 4b 0.869 0.163 0.120
O 4b 0.954 0.161 0.456
O 4b 0.750 0.346 0.368
O 2a 0.727 0.000 0.206
O 2a 0.702 0.000 0.031
O 2a 0.384 0.000 0.294
O 2a 0.435 0.000 0.454
O 2a 0.359 0.000 0.120
O 4b 0.547 0.339 0.549
O 2a 0.658 0.000 0.871
O 4b 0.083 0.155 0.710
O 4b 0.795 0.155 0.797
O 4b 0.756 0.152 0.637
O 4b 0.836 0.155 0.958
O 4b 0.624 0.345 0.871
O 2a 0.617 0.000 0.710
O 2a 0.523 0.000 0.544
O 2a 0.260 0.000 0.797
O 2a 0.302 0.000 0.958
O 2a 0.218 0.000 0.637
Ti has 6 O at 1.92–2.10 Å; Re has 6 O at 1.98–2.02 Å; Si has 6 O at 1.74–1.76 Å; Re–Re contacts of 2.66–2.67 Å.
Volume 9.50 Å³/atom. Energy +18.3 meV/atom.
By those neighbours, no two Ti share an anion; the Re polyhedra share edges with one another and form sheets; no two Si share an anion. All the bonds between cations and anions together form a three-dimensional network.

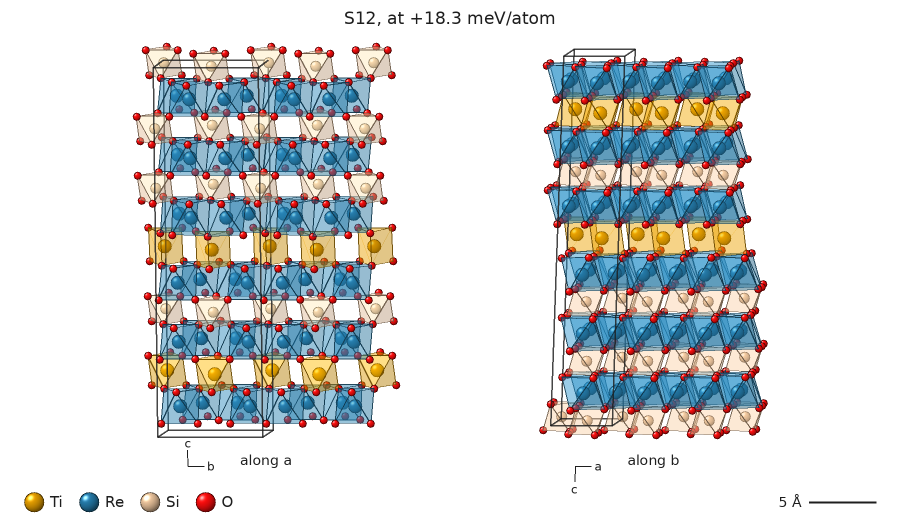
S12, at +18.3 meV/atom, seen along a (left) and along b (right), with its conventional cell outlined. Polyhedra are drawn round Ti, Re and Si.

S13, with 54 atoms in the cell that was calculated:
P2/m; a 4.572, b 8.045, c 13.902, α 90.0, β 90.0, γ 90.0
Ti 2m 0.999 0.000 0.668
Si 1a 0.000 0.000 0.000
Si 2n 0.002 0.500 0.835
Si 1f 0.000 0.500 0.500
Re 4o 0.501 0.339 0.668
Re 2l 0.500 0.826 0.500
Re 4o 0.501 0.170 0.838
Re 2j 0.500 0.334 0.000
O 4o 0.244 0.165 0.614
O 4o 0.773 0.347 0.553
O 2n 0.233 0.500 0.603
O 4o 0.231 0.845 0.950
O 2m 0.758 0.000 0.557
O 2m 0.774 0.000 0.897
O 2n 0.231 0.500 0.938
O 4o 0.772 0.347 0.887
O 2m 0.245 0.000 0.778
O 4o 0.230 0.345 0.783
O 4o 0.759 0.166 0.723
O 2n 0.773 0.500 0.733
Ti has 6 O at 1.89–1.90 Å; Re has 6 O at 1.97–2.03 Å; Si has 6 O at 1.77–1.78 Å; Re–Re contacts of 2.59–2.80 Å.
Volume 9.47 Å³/atom. Energy +18.6 meV/atom.
By those neighbours, no two Ti share an anion; the Re polyhedra share edges with one another and form sheets; no two Si share an anion. All the bonds between cations and anions together form a three-dimensional network.

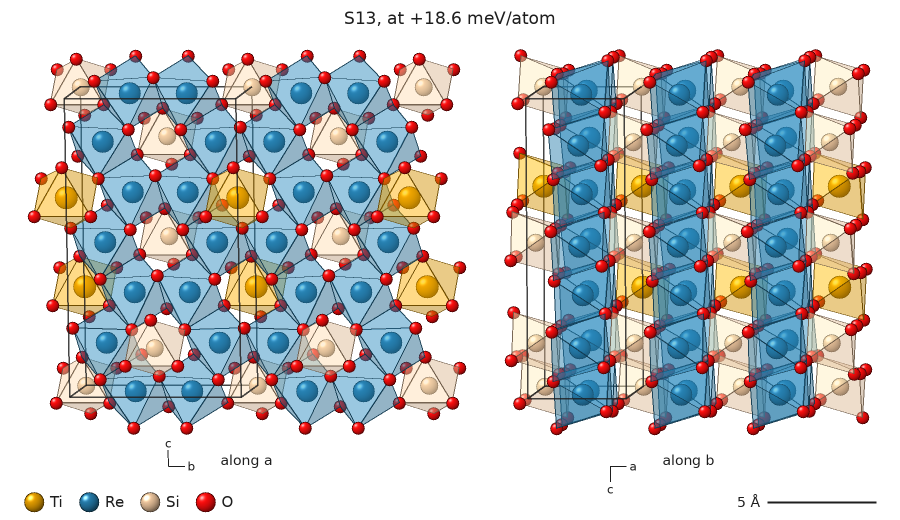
S13, at +18.6 meV/atom, seen along a (left) and along b (right), with its conventional cell outlined. Polyhedra are drawn round Ti, Re and Si.

S14, with 54 atoms in the cell that was calculated:
P21/m; a 6.513, b 8.027, c 10.285, α 90.0, β 108.0, γ 90.0
Ti 2e 0.157 0.750 0.082
Si 2e 0.508 0.750 0.751
Si 2e 0.830 0.750 0.415
Re 4f 0.004 0.585 0.742
Re 4f 0.334 0.917 0.421
Re 4f 0.337 0.082 0.914
O 2e 0.963 0.750 0.590
O 2e 0.033 0.750 0.889
O 4f 0.024 0.083 0.886
O 4f 0.326 0.595 0.773
O 4f 0.650 0.904 0.441
O 4f 0.012 0.904 0.394
O 2e 0.634 0.750 0.933
O 2e 0.700 0.750 0.238
O 4f 0.650 0.087 0.944
O 4f 0.686 0.906 0.723
O 2e 0.301 0.750 0.274
O 2e 0.373 0.750 0.572
Ti has 6 O at 1.88–1.91 Å; Re has 6 O at 1.96–2.04 Å; Si has 6 O at 1.75–1.80 Å; Re–Re contacts of 2.64–2.70 Å.
Volume 9.47 Å³/atom. Energy +19.1 meV/atom.
By those neighbours, no two Ti share an anion; the Re polyhedra share edges with one another and form sheets; no two Si share an anion. All the bonds between cations and anions together form a three-dimensional network.

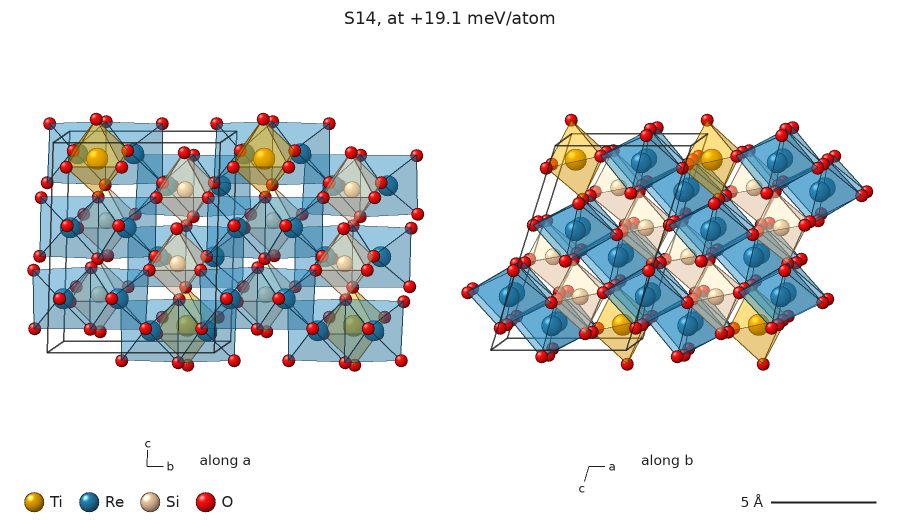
S14, at +19.1 meV/atom, seen along a (left) and along b (right), with its conventional cell outlined. Polyhedra are drawn round Ti, Re and Si.

S15, with 54 atoms in the cell that was calculated:
P21/m; a 4.629, b 8.029, c 13.764, α 90.0, β 90.1, γ 90.0
Ti 2e 0.249 0.750 0.670
Si 2e 0.251 0.750 0.331
Si 2e 0.249 0.750 0.999
Re 4f 0.751 0.587 0.162
Re 4f 0.749 0.583 0.498
Re 4f 0.750 0.579 0.839
O 2e 0.557 0.750 0.074
O 4f 0.096 0.594 0.409
O 4f 0.584 0.411 0.412
O 2e 0.941 0.750 0.253
O 2e 0.939 0.750 0.925
O 2e 0.926 0.750 0.586
O 2e 0.580 0.750 0.751
O 2e 0.561 0.750 0.408
O 4f 0.403 0.594 0.925
O 4f 0.407 0.595 0.253
O 4f 0.094 0.597 0.073
O 4f 0.086 0.585 0.751
Ti has 6 O at 1.89–1.90 Å; Re has 6 O at 1.97–2.04 Å; Si has 6 O at 1.75–1.80 Å; Re–Re contacts of 2.62–2.74 Å.
Volume 9.47 Å³/atom. Energy +19.2 meV/atom.
By those neighbours, no two Ti share an anion; the Re polyhedra share edges with one another and form sheets; no two Si share an anion. All the bonds between cations and anions together form a three-dimensional network.

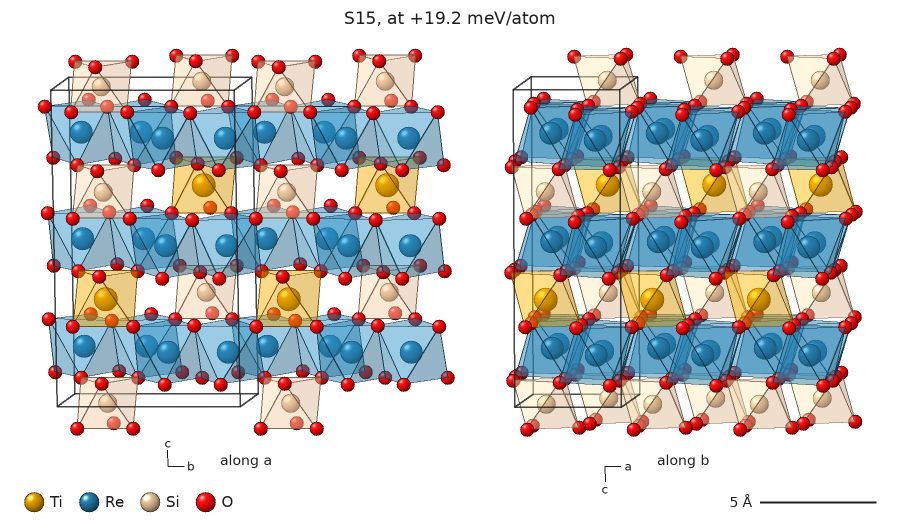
S15, at +19.2 meV/atom, seen along a (left) and along b (right), with its conventional cell outlined. Polyhedra are drawn round Ti, Re and Si.

S16, with 27 atoms in the cell that was calculated:
P-3m1; a 8.036, b 8.036, c 4.572, α 90.0, β 90.0, γ 120.0
Ti 1b 0.000 0.000 0.500
Si 2d 0.333 0.667 0.502
Re 6g 0.000 0.661 0.000
O 6i 0.770 0.540 0.271
O 6i 0.890 0.780 0.742
O 6i 0.564 0.436 0.730
Ti has 6 O at 1.89 Å; Re has 6 O at 1.98–2.02 Å; Si has 6 O at 1.77 Å; Re–Re contacts of 2.59–2.72 Å.
Volume 9.47 Å³/atom. Energy +19.2 meV/atom.
By those neighbours, no two Ti share an anion; the Re polyhedra share edges with one another and form sheets; no two Si share an anion. All the bonds between cations and anions together form a three-dimensional network.

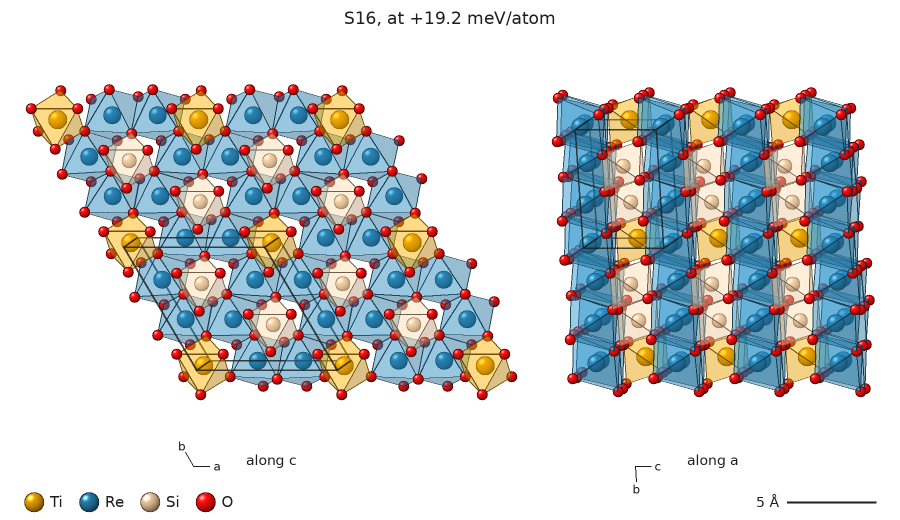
S16, at +19.2 meV/atom, seen along c (left) and along a (right), with its conventional cell outlined. Polyhedra are drawn round Ti, Re and Si.

S17, with 54 atoms in the cell that was calculated:
C2/m; a 27.914, b 8.026, c 4.630, α 90.0, β 99.5, γ 90.0
Ti 4i 0.665 0.000 0.164
Si 4i 0.666 0.500 0.665
Si 2c 0.000 0.000 0.500
Si 2b 0.000 0.500 0.000
Re 8j 0.751 0.833 0.750
Re 8j 0.920 0.330 0.419
Re 8j 0.919 0.163 0.920
O 8j 0.537 0.844 0.190
O 8j 0.873 0.155 0.530
O 4i 0.707 0.000 0.883
O 8j 0.794 0.661 0.628
O 8j 0.963 0.153 0.307
O 8j 0.875 0.335 0.040
O 4i 0.963 0.500 0.274
O 4i 0.796 0.000 0.607
O 4i 0.624 0.000 0.454
O 8j 0.705 0.656 0.858
O 4i 0.963 0.000 0.770
O 4i 0.627 0.500 0.936
Ti has 6 O at 1.89–1.90 Å; Re has 6 O at 1.97–2.04 Å; Si has 6 O at 1.75–1.80 Å; Re–Re contacts of 2.62–2.73 Å.
Volume 9.47 Å³/atom. Energy +19.3 meV/atom.
By those neighbours, no two Ti share an anion; the Re polyhedra share edges with one another and form sheets; no two Si share an anion. All the bonds between cations and anions together form a three-dimensional network.

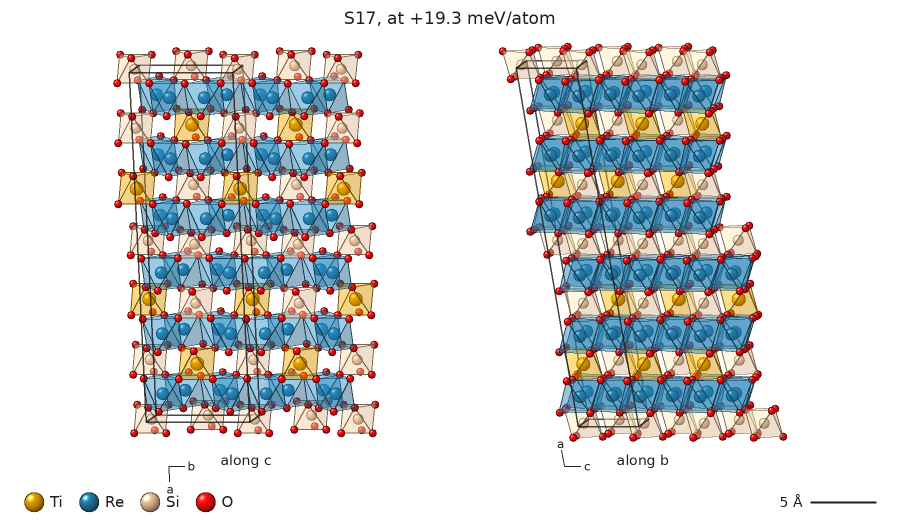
S17, at +19.3 meV/atom, seen along c (left) and along b (right), with its conventional cell outlined. Polyhedra are drawn round Ti, Re and Si.

S18, with 54 atoms in the cell that was calculated:
P2/m; a 4.556, b 8.129, c 13.823, α 90.0, β 90.4, γ 90.0
Ti 2m 0.995 0.000 0.663
Si 1f 0.000 0.500 0.500
Si 2n 0.999 0.500 0.164
Si 1a 0.000 0.000 0.000
Re 4o 0.500 0.340 0.331
Re 4o 0.500 0.830 0.163
Re 2l 0.500 0.190 0.500
Re 2j 0.500 0.667 0.000
O 4o 0.241 0.164 0.278
O 4o 0.771 0.346 0.216
O 2n 0.227 0.500 0.267
O 4o 0.238 0.831 0.612
O 2m 0.756 0.000 0.225
O 2m 0.731 0.000 0.554
O 2n 0.235 0.500 0.603
O 4o 0.779 0.351 0.555
O 4o 0.229 0.346 0.113
O 2n 0.770 0.500 0.062
O 2m 0.228 0.000 0.104
O 4o 0.769 0.845 0.050
Ti has 6 O at 1.90–1.92 Å; Re has 6 O at 1.97–2.04 Å; Si has 6 O at 1.75–1.78 Å; Re–Re contacts of 2.61–2.76 Å.
Volume 9.48 Å³/atom. Energy +19.6 meV/atom.
By those neighbours, no two Ti share an anion; the Re polyhedra share edges with one another and form sheets; no two Si share an anion. All the bonds between cations and anions together form a three-dimensional network.

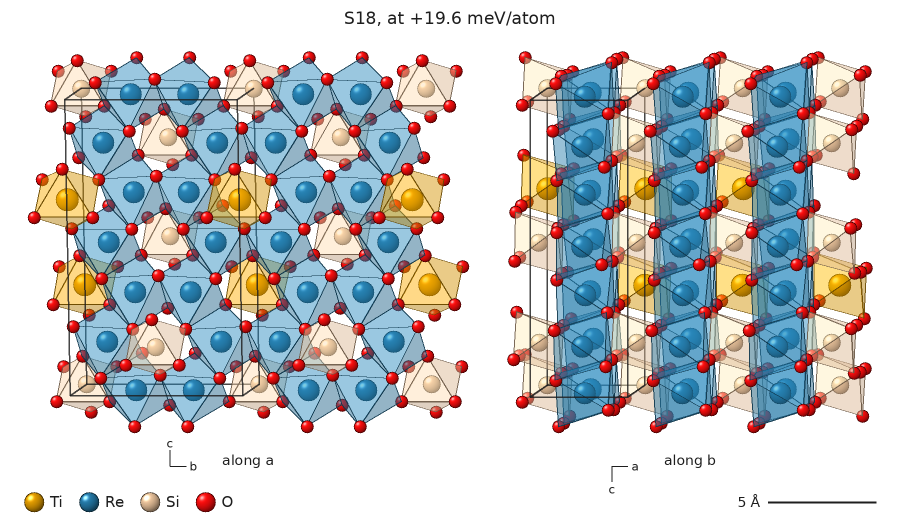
S18, at +19.6 meV/atom, seen along a (left) and along b (right), with its conventional cell outlined. Polyhedra are drawn round Ti, Re and Si.

S19, with 54 atoms in the cell that was calculated:
P2/m; a 6.511, b 8.044, c 10.263, α 90.0, β 107.9, γ 90.0
Ti 2m 0.171 0.000 0.338
Si 1d 0.500 0.000 0.000
Si 2n 0.839 0.500 0.166
Si 1h 0.500 0.500 0.500
Re 2k 0.000 0.339 0.500
Re 4o 0.334 0.173 0.672
Re 4o 0.336 0.337 0.164
Re 2i 0.000 0.168 0.000
O 2n 0.963 0.500 0.346
O 4o 0.020 0.834 0.640
O 4o 0.319 0.844 0.025
O 4o 0.656 0.652 0.189
O 4o 0.017 0.654 0.142
O 2n 0.628 0.500 0.682
O 2n 0.706 0.500 0.989
O 4o 0.645 0.835 0.696
O 4o 0.680 0.654 0.475
O 2m 0.308 0.000 0.528
O 2m 0.368 0.000 0.822
O 2m 0.969 0.000 0.855
Ti has 6 O at 1.88–1.91 Å; Re has 6 O at 1.96–2.03 Å; Si has 6 O at 1.75–1.80 Å; Re–Re contacts of 2.59–2.78 Å.
Volume 9.47 Å³/atom. Energy +19.9 meV/atom.
By those neighbours, no two Ti share an anion; the Re polyhedra share edges with one another and form sheets; no two Si share an anion. All the bonds between cations and anions together form a three-dimensional network.

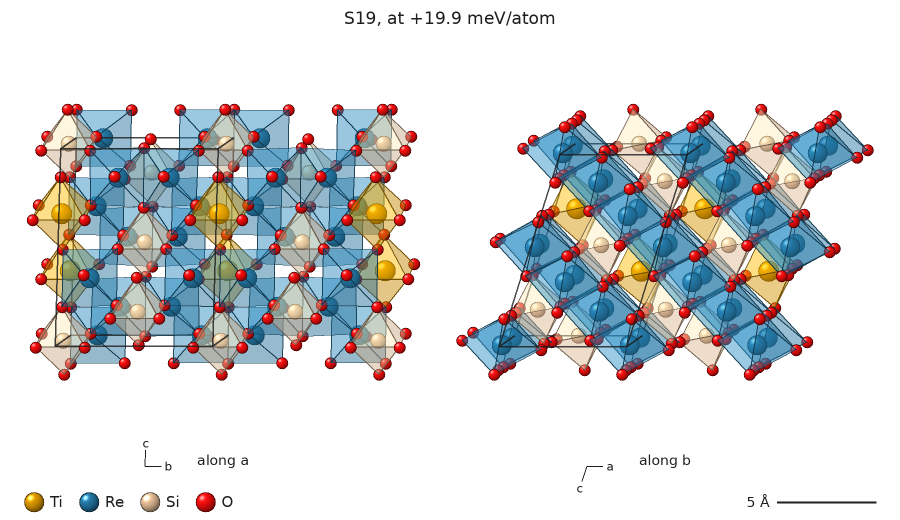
S19, at +19.9 meV/atom, seen along a (left) and along b (right), with its conventional cell outlined. Polyhedra are drawn round Ti, Re and Si.

S20, with 54 atoms in the cell that was calculated:
C2/m; a 10.259, b 8.025, c 13.040, α 90.0, β 107.7, γ 90.0
Ti 4i 0.166 0.500 0.417
Si 4i 0.833 0.500 0.082
Si 4i 0.499 0.500 0.247
Re 4g 0.000 0.166 0.000
Re 8j 0.165 0.333 0.162
Re 8j 0.831 0.333 0.326
Re 4h 0.000 0.164 0.500
O 8j 0.296 0.654 0.932
O 4i 0.472 0.500 0.107
O 8j 0.962 0.345 0.095
O 4i 0.194 0.500 0.057
O 8j 0.030 0.335 0.400
O 4i 0.138 0.500 0.265
O 8j 0.126 0.845 0.259
O 8j 0.870 0.154 0.233
O 4i 0.860 0.500 0.220
O 4i 0.525 0.500 0.389
O 8j 0.299 0.665 0.428
O 4i 0.194 0.500 0.569
Ti has 6 O at 1.88–1.92 Å; Re has 6 O at 1.98–2.03 Å; Si has 6 O at 1.74–1.79 Å; Re–Re contacts of 2.63–2.75 Å.
Volume 9.47 Å³/atom. Energy +19.9 meV/atom.

S21, with 54 atoms in the cell that was calculated:
Cm; a 4.609, b 7.992, c 27.879, α 90.0, β 92.4, γ 90.0
Ti 2a 0.090 0.000 0.326
Ti 2a 0.866 0.000 0.507
Si 2a 0.960 0.000 0.837
Si 2a 0.918 0.000 0.676
Si 2a 0.002 0.000 0.997
Si 2a 0.044 0.000 0.158
Re 4b 0.439 0.167 0.757
Re 4b 0.398 0.167 0.596
Re 4b 0.481 0.167 0.917
Re 4b 0.565 0.167 0.238
Re 4b 0.523 0.167 0.078
Re 4b 0.613 0.167 0.414
O 4b 0.337 0.345 0.961
O 2a 0.218 0.000 0.640
O 4b 0.795 0.155 0.800
O 4b 0.083 0.155 0.713
O 4b 0.125 0.155 0.874
O 4b 0.050 0.161 0.551
O 4b 0.254 0.346 0.640
O 2a 0.261 0.000 0.800
O 2a 0.303 0.000 0.961
O 2a 0.617 0.000 0.713
O 2a 0.569 0.000 0.553
O 2a 0.659 0.000 0.874
O 4b 0.465 0.341 0.459
O 2a 0.345 0.000 0.121
O 4b 0.913 0.164 0.283
O 4b 0.207 0.154 0.195
O 4b 0.260 0.160 0.370
O 4b 0.167 0.155 0.034
O 4b 0.379 0.345 0.121
O 2a 0.404 0.000 0.283
O 2a 0.484 0.000 0.464
O 2a 0.746 0.000 0.195
O 2a 0.701 0.000 0.034
O 2a 0.775 0.000 0.370
Ti has 6 O at 1.91–2.08 Å; Re has 6 O at 1.98–2.03 Å; Si has 6 O at 1.75–1.76 Å; Re–Re contacts of 2.66–2.67 Å.
Volume 9.50 Å³/atom. Energy +20.6 meV/atom.

S22, with 54 atoms in the cell that was calculated:
R3; a 4.619, b 4.619, c 83.354, α 90.0, β 90.0, γ 120.0
Ti 3a 0.667 0.333 0.160
Ti 3a 0.667 0.333 0.325
Si 3a 0.667 0.333 0.216
Si 3a 0.667 0.333 0.269
Si 3a 0.667 0.333 0.050
Si 3a 0.667 0.333 0.104
Re 3a 0.000 0.000 0.243
Re 3a 0.000 0.000 0.296
Re 3a 0.000 0.000 0.189
Re 3a 0.333 0.667 0.296
Re 3a 0.333 0.667 0.243
Re 3a 0.333 0.667 0.189
Re 3a 0.000 0.000 0.077
Re 3a 0.000 0.000 0.130
Re 3a 0.000 0.000 0.024
Re 3a 0.333 0.667 0.130
Re 3a 0.333 0.667 0.077
Re 3a 0.333 0.667 0.023
O 9b 0.667 0.660 0.174
O 9b 0.975 0.334 0.282
O 9b 0.356 0.023 0.228
O 9b 0.667 0.023 0.257
O 9b 0.667 0.025 0.204
O 9b 0.668 0.007 0.311
O 9b 0.676 0.676 0.008
O 9b 0.974 0.333 0.116
O 9b 0.356 0.023 0.062
O 9b 0.667 0.023 0.091
O 9b 0.661 0.025 0.038
O 9b 0.667 0.006 0.145
Ti has 6 O at 1.92–1.99 Å; Re has 6 O at 1.99–2.03 Å; Si has 6 O at 1.74–1.77 Å; Ti–Re contacts of 2.66 Å; Re–Re contacts of 2.67 Å.
Volume 9.51 Å³/atom. Energy +21.5 meV/atom.

S23, with 54 atoms in the cell that was calculated:
R3; a 4.618, b 4.618, c 83.362, α 90.0, β 90.0, γ 120.0
Ti 3a 0.000 0.000 0.118
Ti 3a 0.000 0.000 0.006
Si 3a 0.000 0.000 0.062
Si 3a 0.000 0.000 0.174
Si 3a 0.000 0.000 0.281
Si 3a 0.000 0.000 0.228
Re 3a 0.667 0.333 0.089
Re 3a 0.667 0.333 0.035
Re 3a 0.667 0.333 0.147
Re 3a 0.333 0.667 0.035
Re 3a 0.333 0.667 0.089
Re 3a 0.333 0.667 0.147
Re 3a 0.667 0.333 0.254
Re 3a 0.667 0.333 0.201
Re 3a 0.667 0.333 0.307
Re 3a 0.333 0.667 0.201
Re 3a 0.333 0.667 0.254
Re 3a 0.333 0.667 0.309
O 9b 0.692 0.692 0.162
O 9b 0.308 0.000 0.050
O 9b 0.000 0.327 0.104
O 9b 0.308 0.308 0.074
O 9b 0.327 0.327 0.132
O 9b 0.328 0.326 0.020
O 9b 0.667 0.658 0.324
O 9b 0.310 0.000 0.215
O 9b 0.999 0.310 0.269
O 9b 0.310 0.311 0.240
O 9b 0.302 0.308 0.294
O 9b 0.311 0.311 0.186
Ti has 6 O at 1.92–1.99 Å; Re has 6 O at 1.99–2.03 Å; Si has 6 O at 1.74–1.77 Å; Ti–Re contacts of 2.66 Å; Re–Re contacts of 2.67 Å.
Volume 9.51 Å³/atom. Energy +21.5 meV/atom.

S24, with 54 atoms in the cell that was calculated:
R3; a 4.619, b 4.619, c 83.356, α 90.0, β 90.0, γ 120.0
Ti 3a 0.667 0.333 0.106
Ti 3a 0.667 0.333 0.325
Si 3a 0.667 0.333 0.216
Si 3a 0.667 0.333 0.269
Si 3a 0.667 0.333 0.162
Si 3a 0.667 0.333 0.050
Re 3a 0.000 0.000 0.243
Re 3a 0.000 0.000 0.296
Re 3a 0.000 0.000 0.189
Re 3a 0.333 0.667 0.296
Re 3a 0.333 0.667 0.243
Re 3a 0.333 0.667 0.189
Re 3a 0.000 0.000 0.077
Re 3a 0.000 0.000 0.136
Re 3a 0.000 0.000 0.024
Re 3a 0.333 0.667 0.136
Re 3a 0.333 0.667 0.077
Re 3a 0.333 0.667 0.023
O 9b 0.977 0.333 0.175
O 9b 0.359 0.025 0.282
O 9b 0.667 0.644 0.228
O 9b 0.356 0.333 0.257
O 9b 0.356 0.333 0.204
O 9b 0.338 0.332 0.311
O 9b 0.999 0.324 0.008
O 9b 0.340 0.007 0.121
O 9b 0.668 0.642 0.062
O 9b 0.340 0.334 0.092
O 9b 0.364 0.340 0.038
O 9b 0.359 0.333 0.150
Ti has 6 O at 1.92–1.99 Å; Re has 6 O at 1.99–2.03 Å; Si has 6 O at 1.75–1.76 Å; Ti–Re contacts of 2.66 Å; Re–Re contacts of 2.67 Å.
Volume 9.51 Å³/atom. Energy +21.6 meV/atom.

S25, with 54 atoms in the cell that was calculated:
C2/m; a 16.652, b 8.025, c 9.171, α 90.0, β 123.4, γ 90.0
Ti 4i 0.163 0.500 0.164
Si 4i 0.331 0.000 0.330
Si 2a 0.000 0.000 0.000
Si 2c 0.000 0.000 0.500
Re 8j 0.000 0.670 0.742
Re 8j 0.334 0.334 0.583
Re 8j 0.335 0.335 0.087
O 4i 0.227 0.000 0.846
O 4i 0.436 0.000 0.325
O 4i 0.103 0.000 0.987
O 4i 0.397 0.500 0.512
O 8j 0.448 0.347 0.336
O 8j 0.220 0.344 0.836
O 8j 0.383 0.155 0.496
O 8j 0.111 0.663 0.987
O 8j 0.449 0.344 0.832
O 8j 0.280 0.164 0.660
O 4i 0.056 0.500 0.182
O 4i 0.272 0.500 0.656
Ti has 6 O at 1.88–1.89 Å; Re has 6 O at 1.96–2.04 Å; Si has 6 O at 1.75–1.79 Å; Re–Re contacts of 2.64–2.73 Å.
Volume 9.47 Å³/atom. Energy +22.0 meV/atom.

S26, with 54 atoms in the cell that was calculated:
R-3m; a 8.034, b 8.034, c 27.449, α 90.0, β 90.0, γ 120.0
Ti 6c 0.000 0.000 0.918
Si 6c 0.333 0.667 0.916
Si 6c 0.667 0.333 0.750
Re 18f 0.000 0.661 0.000
Re 18g 0.335 0.333 0.833
O 18h 0.437 0.874 0.878
O 18h 0.462 0.231 0.712
O 18h 0.112 0.556 0.710
O 18h 0.103 0.897 0.712
O 18h 0.109 0.218 0.877
O 18h 0.564 0.128 0.788
Ti has 6 O at 1.88–1.89 Å; Re has 6 O at 1.97–2.03 Å; Si has 6 O at 1.77–1.79 Å; Re–Re contacts of 2.58–2.72 Å.
Volume 9.47 Å³/atom. Energy +22.5 meV/atom.

S27, with 54 atoms in the cell that was calculated:
P-1; a 6.412, b 6.545, c 13.117, α 77.5, β 76.4, γ 76.3
Ti 2i 0.829 0.846 0.419
Si 2i 0.166 0.171 0.080
Si 2i 0.499 0.513 0.245
Re 2i 0.666 0.334 0.000
Re 2i 0.668 0.007 0.162
Re 2i 0.000 0.674 0.162
Re 2i 0.001 0.346 0.325
Re 2i 0.333 0.023 0.319
Re 2i 0.664 0.354 0.493
O 2i 0.860 0.547 0.932
O 2i 0.528 0.531 0.106
O 2i 0.883 0.198 0.094
O 2i 0.450 0.144 0.067
O 2i 0.805 0.808 0.057
O 2i 0.801 0.144 0.396
O 2i 0.193 0.887 0.093
O 2i 0.862 0.868 0.266
O 2i 0.216 0.540 0.258
O 2i 0.781 0.487 0.232
O 2i 0.134 0.149 0.217
O 2i 0.530 0.230 0.256
O 2i 0.142 0.820 0.406
O 2i 0.469 0.483 0.387
O 2i 0.472 0.794 0.231
O 2i 0.872 0.547 0.427
O 2i 0.480 0.138 0.574
O 2i 0.804 0.796 0.571
Ti has 6 O at 1.89–1.95 Å; Re has 6 O at 1.98–2.03 Å; Si has 6 O at 1.74–1.80 Å; Re–Re contacts of 2.49–2.70 Å.
Volume 9.49 Å³/atom. Energy +22.6 meV/atom.

S28, with 54 atoms in the cell that was calculated:
R-3m; a 8.034, b 8.034, c 27.457, α 90.0, β 90.0, γ 120.0
Ti 6c 0.000 0.000 0.082
Si 6c 0.000 0.000 0.249
Si 6c 0.333 0.667 0.083
Re 18f 0.339 0.000 0.000
Re 18g 0.333 0.337 0.167
O 18h 0.540 0.770 0.045
O 18h 0.564 0.129 0.045
O 18h 0.889 0.111 0.043
O 18h 0.896 0.104 0.211
O 18h 0.884 0.442 0.210
O 18h 0.231 0.461 0.212
Ti has 6 O at 1.88 Å; Re has 6 O at 1.97–2.03 Å; Si has 6 O at 1.77–1.78 Å; Re–Re contacts of 2.58–2.73 Å.
Volume 9.47 Å³/atom. Energy +23.1 meV/atom.

S29, with 54 atoms in the cell that was calculated:
C2/m; a 10.274, b 8.025, c 13.034, α 90.0, β 107.8, γ 90.0
Ti 4i 0.834 0.500 0.333
Si 4i 0.166 0.500 0.166
Si 2c 0.000 0.000 0.500
Si 2a 0.000 0.000 0.000
Re 8j 0.832 0.667 0.586
Re 8j 0.998 0.165 0.247
Re 8j 0.833 0.667 0.080
O 8j 0.294 0.345 0.178
O 8j 0.128 0.155 0.513
O 4i 0.805 0.500 0.182
O 4i 0.861 0.500 0.483
O 8j 0.032 0.335 0.654
O 4i 0.474 0.500 0.356
O 8j 0.698 0.338 0.316
O 4i 0.194 0.500 0.307
O 8j 0.129 0.154 0.014
O 4i 0.862 0.500 0.974
O 8j 0.037 0.345 0.152
O 4i 0.474 0.500 0.861
Ti has 6 O at 1.87–1.90 Å; Re has 6 O at 1.97–2.04 Å; Si has 6 O at 1.75–1.81 Å; Re–Re contacts of 2.62–2.70 Å.
Volume 9.47 Å³/atom. Energy +25.2 meV/atom.

S30, with 27 atoms in the cell that was calculated:
R-3m; a 8.032, b 8.032, c 13.733, α 90.0, β 90.0, γ 120.0
Ti 3a 0.000 0.000 0.000
Si 6c 0.333 0.667 0.334
Re 18g 0.333 0.336 0.167
O 18h 0.780 0.890 0.920
O 18h 0.436 0.872 0.257
O 18h 0.437 0.563 0.922
Ti has 6 O at 1.88 Å; Re has 6 O at 1.97–2.02 Å; Si has 6 O at 1.77–1.79 Å; Re–Re contacts of 2.66–2.72 Å.
Volume 9.47 Å³/atom. Energy +26.2 meV/atom.

S31, with 27 atoms in the cell that was calculated:
R-3m; a 8.030, b 8.030, c 13.754, α 90.0, β 90.0, γ 120.0
Ti 3a 0.000 0.000 0.000
Si 6c 0.333 0.667 0.336
Re 18g 0.004 0.667 0.167
O 18h 0.128 0.564 0.076
O 18h 0.885 0.442 0.253
O 18h 0.437 0.875 0.411
Ti has 6 O at 1.87 Å; Re has 6 O at 1.96–2.04 Å; Si has 6 O at 1.78–1.79 Å; Re–Re contacts of 2.64–2.74 Å.
Volume 9.48 Å³/atom. Energy +28.0 meV/atom.

S32, with 54 atoms in the cell that was calculated:
C2/m; a 4.609, b 8.003, c 27.834, α 90.0, β 93.7, γ 90.0
Ti 4i 0.334 0.000 0.590
Si 4i 0.404 0.000 0.759
Si 4i 0.532 0.000 0.080
Re 8j 0.873 0.167 0.678
Re 8j 0.936 0.167 0.839
Re 4h 0.500 0.168 0.500
Re 4g 0.000 0.167 0.000
O 8j 0.828 0.160 0.455
O 4i 0.108 0.000 0.796
O 8j 0.018 0.337 0.634
O 8j 0.298 0.155 0.883
O 8j 0.074 0.345 0.796
O 4i 0.032 0.000 0.634
O 8j 0.236 0.154 0.722
O 4i 0.674 0.000 0.548
O 4i 0.698 0.000 0.722
O 4i 0.764 0.000 0.883
O 8j 0.138 0.345 0.956
O 4i 0.172 0.000 0.956
Ti has 6 O at 1.90–2.01 Å; Re has 6 O at 1.99–2.03 Å; Si has 6 O at 1.75–1.76 Å; Re–Re contacts of 2.65–2.70 Å.
Volume 9.49 Å³/atom. Energy +28.2 meV/atom.

S33, with 54 atoms in the cell that was calculated:
P31m; a 4.607, b 4.607, c 27.855, α 90.0, β 90.0, γ 120.0
Ti 1a 0.000 0.000 0.911
Ti 1a 0.000 0.000 0.091
Si 1a 0.000 0.000 0.741
Si 1a 0.000 0.000 0.420
Si 1a 0.000 0.000 0.259
Si 1a 0.000 0.000 0.580
Re 2b 0.667 0.333 0.821
Re 2b 0.667 0.333 0.660
Re 2b 0.667 0.333 0.002
Re 2b 0.667 0.333 0.339
Re 2b 0.667 0.333 0.179
Re 2b 0.667 0.333 0.500
O 3c 0.326 0.000 0.957
O 3c 0.000 0.311 0.704
O 3c 0.679 0.679 0.865
O 3c 0.691 0.000 0.778
O 3c 0.689 0.000 0.617
O 3c 0.674 0.000 0.134
O 3c 0.000 0.335 0.048
O 3c 0.311 0.000 0.543
O 3c 0.000 0.308 0.222
O 3c 0.689 0.689 0.383
O 3c 0.689 0.000 0.296
O 3c 0.689 0.000 0.456
Ti has 6 O at 1.92–1.97 Å; Re has 6 O at 1.99–2.00 Å; Si has 6 O at 1.75–1.76 Å; Re–Re contacts of 2.66 Å.
Volume 9.48 Å³/atom. Energy +28.7 meV/atom.

S34, with 54 atoms in the cell that was calculated:
Cm; a 4.615, b 7.992, c 27.952, α 90.0, β 92.8, γ 90.0
Ti 2a 0.893 0.000 0.001
Ti 2a 0.038 0.000 0.498
Si 2a 0.843 0.000 0.831
Si 2a 0.084 0.000 0.665
Si 2a 0.989 0.000 0.331
Si 2a 0.942 0.000 0.171
Re 4b 0.315 0.831 0.751
Re 4b 0.564 0.833 0.586
Re 4b 0.367 0.833 0.912
Re 4b 0.466 0.833 0.251
Re 4b 0.419 0.833 0.091
Re 4b 0.513 0.833 0.411
O 4b 0.719 0.839 0.956
O 4b 0.229 0.845 0.629
O 2a 0.144 0.000 0.794
O 2a 0.421 0.000 0.701
O 4b 0.509 0.345 0.868
O 2a 0.377 0.000 0.541
O 2a 0.768 0.000 0.630
O 4b 0.679 0.152 0.795
O 4b 0.388 0.336 0.541
O 4b 0.471 0.346 0.707
O 2a 0.546 0.000 0.868
O 2a 0.201 0.000 0.956
O 2a 0.699 0.000 0.455
O 4b 0.586 0.345 0.134
O 4b 0.634 0.655 0.294
O 2a 0.264 0.000 0.207
O 2a 0.308 0.000 0.367
O 2a 0.227 0.000 0.047
O 2a 0.623 0.000 0.134
O 2a 0.668 0.000 0.294
O 4b 0.746 0.839 0.047
O 4b 0.798 0.845 0.207
O 4b 0.346 0.346 0.367
O 4b 0.189 0.837 0.455
Ti has 6 O at 1.93–1.95 Å; Re has 6 O at 1.97–2.03 Å; Si has 6 O at 1.72–1.81 Å; Re–Re contacts of 2.64–2.71 Å.
Volume 9.54 Å³/atom. Energy +29.5 meV/atom.

S35, with 54 atoms in the cell that was calculated:
Cm; a 4.620, b 7.993, c 27.801, α 90.0, β 92.8, γ 90.0
Ti 2a 0.064 0.000 0.830
Ti 2a 0.878 0.000 0.172
Si 2a 0.113 0.000 0.999
Si 2a 0.015 0.000 0.662
Si 2a 0.921 0.000 0.340
Si 2a 0.968 0.000 0.501
Re 4b 0.590 0.833 0.919
Re 4b 0.638 0.832 0.080
Re 4b 0.539 0.833 0.742
Re 4b 0.444 0.833 0.421
Re 4b 0.492 0.833 0.581
Re 4b 0.398 0.833 0.260
O 2a 0.334 0.000 0.699
O 4b 0.468 0.344 0.036
O 4b 0.413 0.663 0.874
O 2a 0.794 0.000 0.962
O 2a 0.725 0.000 0.787
O 2a 0.513 0.000 0.129
O 2a 0.434 0.000 0.036
O 2a 0.403 0.000 0.874
O 4b 0.483 0.329 0.127
O 4b 0.257 0.846 0.962
O 4b 0.215 0.837 0.787
O 4b 0.372 0.346 0.699
O 2a 0.210 0.000 0.215
O 4b 0.823 0.845 0.538
O 4b 0.776 0.155 0.377
O 2a 0.647 0.000 0.464
O 2a 0.602 0.000 0.303
O 2a 0.694 0.000 0.625
O 2a 0.289 0.000 0.538
O 2a 0.242 0.000 0.377
O 4b 0.160 0.845 0.625
O 4b 0.612 0.345 0.464
O 4b 0.564 0.346 0.303
O 4b 0.721 0.837 0.215
Ti has 6 O at 1.89–2.02 Å; Re has 6 O at 1.98–2.01 Å; Si has 6 O at 1.75–1.78 Å; Re–Re contacts of 2.66–2.68 Å.
Volume 9.50 Å³/atom. Energy +29.7 meV/atom.

S37, with 54 atoms in the cell that was calculated:
P31m; a 4.627, b 4.627, c 28.018, α 90.0, β 90.0, γ 120.0
Ti 1a 0.000 0.000 0.848
Ti 1a 0.000 0.000 0.157
Si 2b 0.667 0.333 0.921
Si 1a 0.000 0.000 0.989
Si 1a 0.000 0.000 0.502
Re 2b 0.667 0.333 0.070
Re 2b 0.667 0.333 0.760
Re 1a 0.000 0.000 0.671
Re 2b 0.667 0.333 0.423
Re 2b 0.667 0.333 0.582
Re 2b 0.667 0.333 0.244
Re 1a 0.000 0.000 0.333
O 3c 0.000 0.676 0.715
O 3c 0.695 0.000 0.027
O 3c 0.362 0.362 0.887
O 3c 0.000 0.335 0.955
O 3c 0.000 0.319 0.804
O 3c 0.000 0.328 0.114
O 3c 0.000 0.676 0.200
O 3c 0.692 0.000 0.539
O 3c 0.327 0.327 0.378
O 3c 0.000 0.308 0.466
O 3c 0.000 0.323 0.289
O 3c 0.000 0.327 0.627
Ti has 6 O at 1.92–2.00 Å; Re has 6 O at 1.94–2.01 Å; Si has 6 O at 1.76–1.82 Å; Re–Re contacts of 2.67 Å.
Volume 9.62 Å³/atom. Energy +30.6 meV/atom.
By those neighbours, no two Ti share an anion; the Re polyhedra share corners and edges with one another and form sheets; the Si polyhedra share corners and edges with one another and form isolated groups and sheets. All the bonds between cations and anions together form a three-dimensional network.

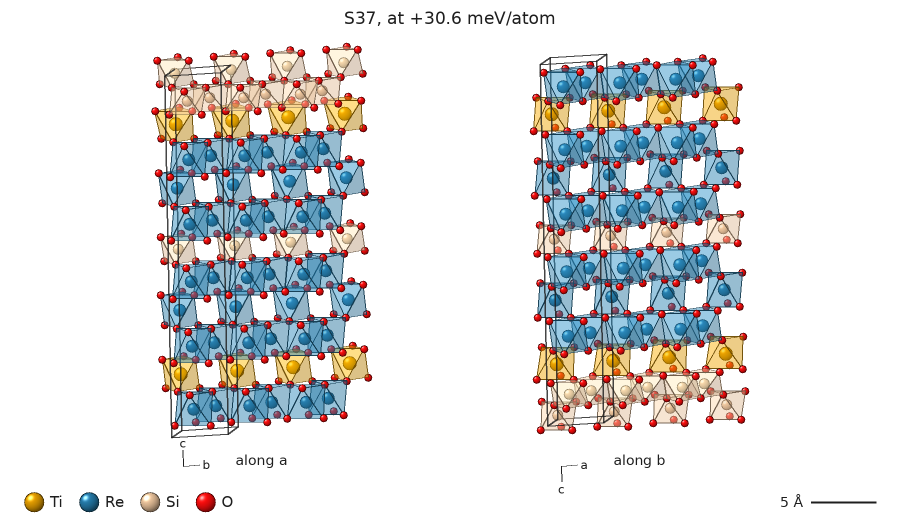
S37, at +30.6 meV/atom, seen along a (left) and along b (right), with its conventional cell outlined. Polyhedra are drawn round Ti, Re and Si.

The lowest state's formation energy from the elements is -2.010 eV per atom. It lies at +56.1 meV/atom against the lowest mixture of the competing phases that were tried. At 0 K in this potential, TiRe6Si2O18 is unstable against decomposition into ReO2, SiO2 and TiO2. In this potential, at 100, 200, 300, 450, 600, 750 and 900 K TiRe6Si2O18 is unstable, and would split into ReO2, SiO2 and TiO2.
